# The orderings of K3TaNbRuO9 on framework F2

The nominal charges in K3TaNbRuO9 are K +1, Ta +5, Nb +5, Ru +5 and O -2. This lists ways in which its elements can be arranged on one framework, each relaxed, atoms and cell together. These energies come from a learned interatomic potential, not from DFT, and are for static structures at zero pressure.

Framework F2 was taken from state S1196. In its cell of 60 atoms, Nb, Ru and Ta share sites, which gives 34650 arrangements. With the shared sites taken as alike it has space group C2/m, and 6 symmetry operations map the cell on itself. 1211 distinct ones were relaxed. A lattice cluster expansion proposed most of them, by importance sampling, but every energy is the potential's own.

The mean cell, in Å and degrees: a 6.876, b 9.679, c 11.659, α 82.1, β 78.3, γ 89.3
Its other atoms, in fractional coordinates:
K 0.909 0.427 0.879
K 0.825 0.890 0.121
K 0.407 0.684 0.370
K 0.328 0.633 0.630
K 0.576 0.761 0.879
K 0.492 0.223 0.122
K 0.073 0.018 0.370
K 0.995 0.966 0.630
K 0.242 0.094 0.879
K 0.159 0.556 0.122
K 0.739 0.351 0.370
K 0.662 0.299 0.631
O 0.159 0.055 0.123
O 0.867 0.659 0.000
O 0.383 0.916 0.501
O 0.018 0.734 0.500
O 0.412 0.182 0.362
O 0.447 0.950 0.247
O 0.281 0.864 0.754
O 0.908 0.929 0.878
O 0.202 0.825 0.001
O 0.787 0.120 0.247
O 0.988 0.468 0.638
O 0.954 0.701 0.753
O 0.826 0.388 0.123
O 0.534 0.992 0.000
O 0.050 0.250 0.500
O 0.684 0.067 0.500
O 0.080 0.515 0.362
O 0.114 0.283 0.247
O 0.946 0.197 0.754
O 0.575 0.262 0.878
O 0.867 0.158 0.000
O 0.454 0.453 0.247
O 0.655 0.802 0.638
O 0.621 0.034 0.754
O 0.493 0.722 0.123
O 0.201 0.325 0.000
O 0.717 0.583 0.500
O 0.351 0.400 0.500
O 0.746 0.849 0.362
O 0.780 0.616 0.247
O 0.613 0.531 0.753
O 0.242 0.595 0.878
O 0.534 0.492 0.000
O 0.122 0.787 0.247
O 0.322 0.134 0.638
O 0.288 0.368 0.753
The shared sites:
1 0.569 0.022 0.366
2 0.409 0.428 0.879
3 0.659 0.555 0.123
4 0.164 0.294 0.635
5 0.830 0.627 0.635
6 0.237 0.356 0.366
7 0.498 0.962 0.635
8 0.905 0.690 0.366
9 0.075 0.762 0.878
10 0.327 0.889 0.122
11 0.741 0.095 0.878
12 0.992 0.221 0.123

Each line gives the elements on the shared sites in that order, the space group before relaxing if it isn't P1, the number of arrangements that symmetry makes the same as this one, the relaxed volume in Å³/atom, and the energy in meV per atom above the lowest state of K3TaNbRuO9 that the search found. These are the 100 lowest of the 1211, in no order.

Nb Nb Ru Nb Ru Nb Ru Ru Ta Ta Ta Ta, ×6, 12.59, +10.0
Ru Ta Ru Nb Nb Nb Ru Ru Ta Nb Ta Ta, ×6, 12.59, +9.9
Nb Ta Nb Nb Ru Ru Ta Ru Ta Nb Ta Ru, ×6, 12.61, +10.5
Ru Nb Ta Ru Nb Ta Ru Ru Ta Nb Nb Ta, ×6, 12.62, +9.9
Ru Ru Ta Ru Nb Ru Nb Nb Ta Ta Nb Ta, ×6, 12.59, +10.0
Nb Ta Ta Ru Nb Ru Ru Ru Ta Ta Nb Nb, ×6, 12.61, +9.5
Nb Ru Nb Nb Ru Ta Ru Ru Nb Ta Ta Ta, ×6, 12.60, +10.0
Nb Ta Ru Ru Ru Ru Nb Nb Ta Nb Ta Ta, ×6, 12.60, +10.5
Ta Ru Ta Ru Nb Ru Ru Nb Nb Ta Nb Ta, ×6, 12.59, +10.6
Ta Ru Ta Ru Ru Ru Nb Nb Nb Ta Nb Ta, ×6, 12.60, +10.2
Nb Ta Nb Ru Nb Ru Ru Ru Ta Ta Ta Nb, ×6, 12.61, +9.7
Nb Nb Ta Ru Ru Nb Nb Ru Ru Ta Ta Ta, ×6, 12.59, +9.6
Ta Ta Ta Nb Ru Ru Ru Ru Ta Nb Nb Nb, ×6, 12.63, +10.4
Ru Ru Ta Nb Ru Nb Ru Nb Nb Ta Ta Ta, ×6, 12.60, +10.1
Nb Ta Nb Nb Ru Ru Ru Ru Ta Ta Nb Ta, ×6, 12.63, +8.5
Nb Ta Ta Ru Nb Ru Ru Ru Ta Nb Ta Nb, ×6, 12.60, +10.0
Nb Ta Ru Ru Ru Ru Nb Nb Ta Ta Nb Ta, ×6, 12.59, +10.6
Nb Ru Nb Nb Ru Nb Ru Ru Ta Ta Ta Ta, ×6, 12.59, +9.7
Ru Ta Nb Nb Ru Nb Ru Ru Ta Nb Ta Ta, ×6, 12.62, +9.0
Ru Ta Ta Ru Ta Nb Ru Ru Nb Nb Nb Ta, ×6, 12.62, +9.8
Nb Nb Nb Ru Ru Ru Ta Ru Ta Ta Ta Nb, ×6, 12.62, +10.4
Ru Nb Ta Ru Nb Ru Ru Nb Ta Nb Ta Ta, P-1, ×3, 12.62, +9.5
Nb Ta Ru Nb Ru Ru Ta Ru Nb Ta Ta Nb, ×6, 12.59, +10.6
Ta Nb Ru Ru Ru Ru Nb Nb Ta Ta Ta Nb, ×6, 12.59, +10.6
Ru Ta Ta Ta Ru Nb Ru Ru Nb Nb Ta Nb, ×6, 12.64, +10.0
Ru Nb Ta Ru Ru Nb Nb Ru Ta Ta Ta Nb, ×6, 12.61, +9.6
Nb Ru Nb Nb Ru Ru Nb Ru Ta Ta Ta Ta, ×6, 12.59, +9.9
Nb Nb Ta Nb Ru Ru Ru Ru Ta Nb Ta Ta, P-1, ×3, 12.64, +8.4
Nb Nb Nb Nb Ru Ru Ru Ru Ta Ta Ta Ta, ×6, 12.63, +8.1
Ru Ta Ta Ru Ta Ru Nb Nb Ta Nb Nb Ru, ×6, 12.59, +10.4
Nb Nb Nb Ta Ru Ru Ru Ru Ta Ta Nb Ta, ×6, 12.62, +10.2
Ru Ta Ta Ru Ru Ru Nb Ta Nb Nb Ta Nb, ×6, 12.62, +10.4
Ru Ru Nb Ru Nb Nb Ru Nb Ta Ta Ta Ta, ×6, 12.60, +10.6
Ta Ru Ta Ru Ru Ru Nb Nb Ta Ta Nb Nb, ×6, 12.59, +10.4
Ru Ta Nb Ru Nb Ru Ru Nb Ta Ta Nb Ta, ×6, 12.62, +9.1
Nb Nb Nb Ta Ru Ru Ru Ru Ta Nb Ta Ta, ×6, 12.63, +9.9
Nb Ta Nb Ru Ru Ru Nb Ru Nb Ta Ta Ta, ×6, 12.62, +9.0
Nb Ru Ta Nb Ru Ta Ru Ru Ta Ta Nb Nb, ×6, 12.60, +10.6
Ta Ta Ta Nb Ru Ru Ru Ru Nb Nb Nb Ta, ×6, 12.62, +10.0
Nb Nb Ru Nb Ru Ru Nb Ru Ta Ta Ta Ta, ×6, 12.60, +9.6
Nb Ru Nb Ru Nb Ru Ru Nb Ta Ta Ta Ta, ×6, 12.59, +10.2
Nb Ru Ta Ru Ru Ru Nb Nb Ta Nb Ta Ta, ×6, 12.60, +10.2
Ru Nb Nb Nb Ru Nb Ru Ru Ta Ta Ta Ta, ×6, 12.62, +9.3
Nb Ta Ta Ru Ru Ru Nb Nb Nb Ta Ru Ta, ×6, 12.60, +9.6
Ru Nb Ta Ru Ru Ru Nb Ta Ta Nb Nb Ta, ×6, 12.64, +10.0
Ru Nb Nb Ru Ru Ru Ta Nb Ta Nb Ta Ta, ×6, 12.62, +10.0
Ru Ta Ta Nb Nb Nb Ru Ru Ta Nb Ta Ru, ×6, 12.60, +9.0
Nb Nb Ta Ru Nb Ru Ru Ru Ta Ta Ta Nb, P-1, ×3, 12.60, +10.0
Nb Ru Ta Ru Ru Ru Nb Nb Ta Ta Ta Nb, ×6, 12.60, +9.7
Ru Ta Nb Ru Ru Ru Ta Nb Nb Nb Ta Ta, ×6, 12.63, +10.3
Ta Nb Nb Ru Ru Ru Nb Ru Ta Ta Ta Nb, ×6, 12.61, +10.5
Nb Ru Ta Ta Ru Nb Ru Ru Nb Ta Nb Ta, ×6, 12.60, +10.7
Ru Nb Ta Ru Ru Ru Nb Nb Nb Ta Ta Ta, ×6, 12.63, +8.4
Ru Nb Ta Nb Ru Nb Ru Ru Ta Ta Ta Nb, P-1, ×3, 12.65, +9.1
Ru Nb Ta Ru Nb Ta Ru Ru Nb Ta Nb Ta, ×6, 12.63, +10.1
Ru Ta Ru Nb Nb Nb Ru Ru Nb Ta Ta Ta, ×6, 12.59, +10.4
Ta Nb Nb Nb Ru Ru Ru Ru Ta Nb Ta Ta, ×6, 12.62, +10.0
Nb Ta Nb Nb Ru Ru Ta Ru Ta Ru Nb Ta, ×6, 12.60, +10.2
Ru Ta Ta Ru Nb Nb Nb Ru Ta Nb Ta Ru, ×6, 12.59, +10.0
Ru Nb Ta Nb Ru Ta Ru Ru Nb Ta Ta Nb, ×6, 12.65, +10.3
Nb Nb Ta Ru Ru Ru Nb Ru Ta Ta Nb Ta, ×6, 12.65, +8.7
Ru Ta Ta Ru Nb Ru Ru Nb Ta Ta Nb Nb, P-1, ×3, 12.62, +8.7
Nb Ta Nb Nb Ru Nb Ru Ru Ta Ru Ta Ta, ×6, 12.60, +10.1
Nb Ru Nb Nb Ru Ru Ru Nb Ta Ta Ta Ta, ×6, 12.58, +10.5
Ru Ta Ta Ru Ru Nb Nb Ru Nb Ta Ta Nb, ×6, 12.61, +10.0
Nb Ta Nb Nb Ru Ru Ru Ru Nb Ta Ta Ta, P-1, ×3, 12.62, +8.2
Nb Nb Ta Ru Nb Ru Nb Ru Ta Ta Ta Ru, ×6, 12.59, +10.0
Nb Ru Ta Ru Ru Ru Nb Nb Nb Ta Ta Ta, ×6, 12.60, +9.6
Nb Ta Ta Ru Ru Ru Nb Nb Nb Ta Ta Ru, ×6, 12.59, +10.5
Nb Nb Ta Nb Ru Nb Ru Ru Ta Ta Ru Ta, ×6, 12.60, +10.3
Ta Nb Ta Ru Ru Ru Nb Nb Nb Ta Ru Ta, ×6, 12.61, +9.8
Ru Ta Nb Ru Ru Ru Nb Nb Nb Ta Ta Ta, ×6, 12.64, +8.4
Ru Ta Nb Nb Ru Nb Ru Ru Ta Ta Ta Nb, ×6, 12.62, +9.4
Ta Ta Nb Nb Ru Ru Ru Ru Ta Nb Nb Ta, ×6, 12.62, +10.1
Ta Nb Nb Ru Ru Nb Nb Ru Ru Ta Ta Ta, ×6, 12.58, +10.6
Nb Nb Nb Nb Ru Ru Ta Ru Ta Ru Ta Ta, ×6, 12.60, +10.1
Nb Ta Nb Ru Nb Ru Ru Ru Ta Nb Ta Ta, ×6, 12.60, +9.7
Ru Ta Nb Ru Nb Ta Ru Ru Nb Nb Ta Ta, ×6, 12.62, +10.0
Nb Ta Ta Nb Ru Ru Ru Ru Ta Ta Nb Nb, P-1, ×3, 12.63, +8.7
Nb Nb Ru Ru Ru Nb Nb Ru Ta Ta Ta Ta, ×6, 12.60, +10.5
Ta Nb Nb Ru Ru Ru Nb Nb Ta Ta Ta Ru, ×6, 12.59, +10.6
Ru Nb Ta Ru Ta Nb Ru Ru Ta Nb Nb Ta, ×6, 12.61, +10.1
Ru Ta Nb Ru Nb Nb Ru Nb Ru Ta Ta Ta, ×6, 12.60, +9.8
Nb Ta Nb Ru Ru Ru Nb Nb Ta Ta Ru Ta, ×6, 12.60, +9.9
Ru Nb Ta Ru Ru Ru Nb Ta Nb Nb Ta Ta, ×6, 12.63, +10.2
Ru Ta Ru Nb Ru Nb Nb Ru Ta Ta Ta Nb, ×6, 12.60, +10.0
Nb Nb Ta Nb Ru Ru Ru Ru Nb Ta Ta Ta, ×6, 12.63, +8.2
Ru Ta Nb Nb Nb Ru Ru Nb Ta Ta Ta Ru, ×6, 12.60, +10.6
Ru Ta Ru Nb Ru Nb Ta Ru Nb Nb Ta Ta, ×6, 12.58, +10.6
Ru Nb Nb Nb Ru Ru Ru Nb Ta Ta Ta Ta, P-1, ×3, 12.61, +9.9
Ru Ta Ru Ru Nb Ru Ta Nb Ta Nb Ta Nb, ×6, 12.60, +10.2
Nb Nb Nb Ru Ru Ru Ta Ru Ta Ta Nb Ta, ×6, 12.61, +10.6
Ru Ta Ta Ru Ru Ru Nb Nb Nb Ta Nb Ta, ×6, 12.63, +8.6
Ru Ta Nb Ru Ta Nb Ru Ru Nb Ta Ta Nb, ×6, 12.63, +10.3
Ru Ta Nb Nb Nb Nb Ru Ru Ru Ta Ta Ta, ×6, 12.59, +10.3
Nb Ta Ta Nb Ru Ru Nb Ru Ru Ta Nb Ta, ×6, 12.60, +10.3
Ru Ta Ta Ru Nb Nb Ru Nb Ta Ru Nb Ta, ×6, 12.59, +9.7
Ru Ta Ta Ru Nb Ta Ru Ru Nb Nb Nb Ta, ×6, 12.62, +9.7
Nb Ta Nb Ru Nb Ru Ru Ru Ta Ta Nb Ta, P-1, ×3, 12.60, +9.4
Nb Nb Ta Nb Ru Nb Ru Ru Ru Ta Ta Ta, ×6, 12.60, +9.5

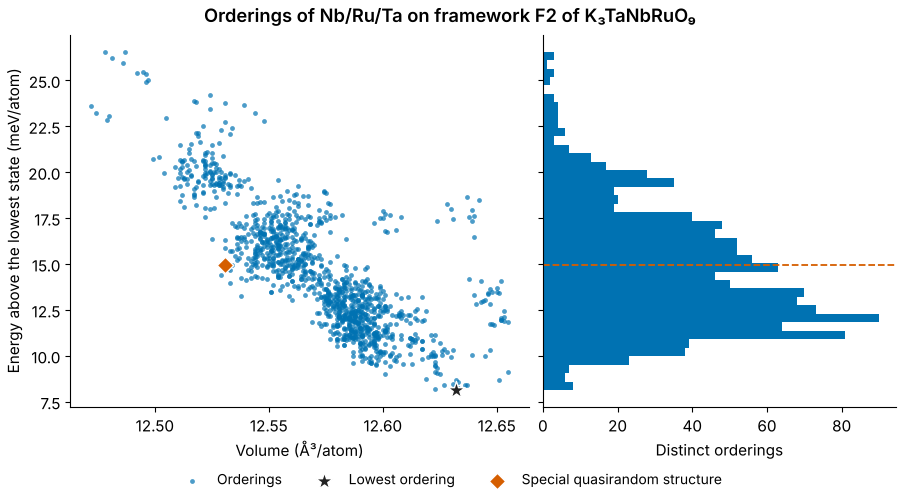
A sample of 1,211 orderings of Nb/Ru/Ta in the 60-atom cell of framework F2, weighted towards low energies, lies from +8.1 to +26.6 meV/atom once relaxed. The special quasirandom structure lies at +15.0.
